# Bound pairs of defects: LiAgH2O2, polymorph S2

The nominal charges in LiAgH2O2 are Li +1, Ag +1, H +1 and O -2.

Defects of opposite charge attract, and two antisites that undo each other can sit side by side. So the cheapest neutral exchanges or pairs of vacancies were put in one cell and relaxed, the first on its chosen site and the second on the nearest site of its kind. A vacancy near its own interstitial wasn't tried. Such a pair may heal, but where it doesn't it can be much cheaper than the two apart. Such a cell is neutral, but its dipole still meets its images. That is taken away as for two point charges, of the size that the two have when apart, in the static permittivity, and half of it joins the error bar, taken at their nominal charges if those are larger.

The supercell of 96 atoms, the settings of VASP's r²SCAN+rVV10, the formation energy and the crystal's chemical potentials are those of the native point defects. There the perfect cell's energy was −778.1713 eV, and HSE06's band edges gave E_v = 1.640 eV and a gap of 3.00 eV.

## The Ag-on-Li antisite with the Li-on-Ag antisite

The two sites are 3.06 Å apart in the perfect crystal. VASP printed this energy after each step of the relaxation, in eV, and then these last iterations.

```
   1 F= -.77272780E+03 E0= -.77272780E+03  d E =-.112722E-16
   1 F= -.77559291E+03 E0= -.77559291E+03  d E =-.775593E+03
   2 F= -.77611267E+03 E0= -.77611267E+03  d E =-.776113E+03
   3 F= -.77626204E+03 E0= -.77626204E+03  d E =-.776262E+03
   4 F= -.77629420E+03 E0= -.77629420E+03  d E =-.776294E+03
   5 F= -.77632707E+03 E0= -.77632707E+03  d E =-.776327E+03
   6 F= -.77634786E+03 E0= -.77634786E+03  d E =-.776348E+03
   7 F= -.77636325E+03 E0= -.77636325E+03  d E =-.776363E+03
   8 F= -.77637106E+03 E0= -.77637106E+03  d E =-.776371E+03
   9 F= -.77637733E+03 E0= -.77637733E+03  d E =-.776377E+03
  10 F= -.77638022E+03 E0= -.77638022E+03  d E =-.776380E+03
  11 F= -.77638032E+03 E0= -.77638032E+03  d E =-.776380E+03
  12 F= -.77638163E+03 E0= -.77638163E+03  d E =-.776382E+03
  13 F= -.77638139E+03 E0= -.77638139E+03  d E =-.776381E+03
   1 F= -.77638218E+03 E0= -.77638218E+03  d E =-.596045E-25

       N       E                     dE             d eps       ncg     rms          rms(c)
DAV:   1    -0.776405908674E+03   -0.77641E+03   -0.19445E+00   464   0.356E+00    0.866E-01
DAV:   2    -0.776388302313E+03    0.17606E-01   -0.92820E-02   452   0.109E+00    0.525E-01
DAV:   3    -0.776382362926E+03    0.59394E-02   -0.18237E-02   464   0.441E-01    0.240E-01
DAV:   4    -0.776382212393E+03    0.15053E-03   -0.12273E-02   520   0.354E-01    0.137E-01
DAV:   5    -0.776382176581E+03    0.35812E-04   -0.18920E-03   452   0.135E-01
   1 F= -.77638218E+03 E0= -.77638218E+03  d E =-.596045E-25

  free  energy   TOTEN  =      -776.38217658 eV
  energy  without entropy=     -776.38217658  energy(sigma->0) =     -776.38217658
```

With the other k-point the same atoms gave this.

```
   1 F= -.77613075E+03 E0= -.77613075E+03  d E =-.185106E-25
```

Among the native defects, the two relaxed states gave these values.

| State | E_defect − E_perfect (eV) | Far atoms' constant (V) | E_corr (eV) | E_f against the pure elements, at E_F = 0 (eV) |
|---|---|---|---|---|
| Ag-on-Li antisite at 0 | −14.886 | 0.000 | 0.000 | 3.83 |
| Li-on-Ag antisite at 0 | 16.667 | 0.000 | 0.000 | −2.05 |

The pair's cell lies −776.3822 − (−778.1713) = 1.789 eV from the perfect one, and its largest force ended at 0.028 eV/Å. The relaxation and the second sampling of k took 11 min of wall time on 16 CPU cores. Far apart the two are cheapest at charges 0 and 0, where they cost (−14.886) + (0.000) + (16.667) + (0.000) = 1.782 eV, counting each one's difference and its correction. Their binding energy is 1.782 − (1.789) = −0.01 ± 0.01 eV, where a positive value means that they attract. The error bar covers the k-points, the corrections and the three relaxations, and leaves out strain between images and the functional. An exchange adds and removes nothing, so the pair costs 1.79 eV under any conditions.

## The H-on-Li antisite with the Li-on-H antisite

The two sites are 2.26 Å apart in the perfect crystal. VASP printed this energy after each step of the relaxation, in eV, and then these last iterations.

```
   1 F= -.76271106E+03 E0= -.76271106E+03  d E =-.823430E-21
   1 F= -.76645031E+03 E0= -.76645031E+03  d E =-.766450E+03
   2 F= -.76891422E+03 E0= -.76891422E+03  d E =-.768914E+03
   3 F= -.77007080E+03 E0= -.77007080E+03  d E =-.770071E+03
   4 F= -.77222014E+03 E0= -.77222014E+03  d E =-.772220E+03
   5 F= -.77407367E+03 E0= -.77407367E+03  d E =-.774074E+03
   6 F= -.77534191E+03 E0= -.77534191E+03  d E =-.775342E+03
   7 F= -.77596612E+03 E0= -.77596612E+03  d E =-.775966E+03
   8 F= -.77629156E+03 E0= -.77629156E+03  d E =-.776292E+03
   9 F= -.77657126E+03 E0= -.77657126E+03  d E =-.776571E+03
  10 F= -.77679269E+03 E0= -.77679269E+03  d E =-.776793E+03
  11 F= -.77695565E+03 E0= -.77695565E+03  d E =-.776956E+03
  12 F= -.77707344E+03 E0= -.77707344E+03  d E =-.777073E+03
  13 F= -.77715544E+03 E0= -.77715544E+03  d E =-.777155E+03
  14 F= -.77725199E+03 E0= -.77725199E+03  d E =-.777252E+03
  15 F= -.77732801E+03 E0= -.77732801E+03  d E =-.777328E+03
  16 F= -.77736908E+03 E0= -.77736908E+03  d E =-.777369E+03
  17 F= -.77738911E+03 E0= -.77738911E+03  d E =-.777389E+03
  18 F= -.77739937E+03 E0= -.77739937E+03  d E =-.777399E+03
  19 F= -.77740273E+03 E0= -.77740273E+03  d E =-.777403E+03
  20 F= -.77740496E+03 E0= -.77740496E+03  d E =-.777405E+03
   1 F= -.77740669E+03 E0= -.77740669E+03  d E =-.260845E-17

       N       E                     dE             d eps       ncg     rms          rms(c)
...
DAV:   2    -0.777441645280E+03    0.68771E-01   -0.35032E-01   444   0.197E+00    0.107E+00
DAV:   3    -0.777407413553E+03    0.34232E-01   -0.84927E-02   456   0.990E-01    0.426E-01
DAV:   4    -0.777407180630E+03    0.23292E-03   -0.54934E-02   488   0.662E-01    0.277E-01
DAV:   5    -0.777406798534E+03    0.38210E-03   -0.73546E-03   468   0.263E-01    0.172E-01
DAV:   6    -0.777406775462E+03    0.23073E-04   -0.29642E-03   464   0.168E-01    0.880E-02
DAV:   7    -0.777406693801E+03    0.81661E-04   -0.36717E-04   236   0.637E-02
   1 F= -.77740669E+03 E0= -.77740669E+03  d E =-.260845E-17

  free  energy   TOTEN  =      -777.40669380 eV
  energy  without entropy=     -777.40669380  energy(sigma->0) =     -777.40669380
```

With the other k-point the same atoms gave this.

```
   1 F= -.77708296E+03 E0= -.77708296E+03  d E =-.222618E-18
```

Among the native defects, the two relaxed states gave these values.

| State | E_defect − E_perfect (eV) | Far atoms' constant (V) | E_corr (eV) | E_f against the pure elements, at E_F = 0 (eV) |
|---|---|---|---|---|
| H-on-Li antisite at 0 | 1.817 | 0.000 | 0.000 | 2.91 |
| Li-on-H antisite at 0 | 0.213 | 0.000 | 0.000 | −0.88 |

The pair's cell lies −777.4067 − (−778.1713) = 0.765 eV from the perfect one, and its largest force ended at 0.229 eV/Å. The relaxation and the second sampling of k took 13 min of wall time on 16 CPU cores. Far apart the two are cheapest at charges 0 and 0, where they cost (1.817) + (0.000) + (0.213) + (0.000) = 2.030 eV, counting each one's difference and its correction. Their binding energy is 2.030 − (0.765) = 1.27 ± 0.01 eV, where a positive value means that they attract. The error bar covers the k-points, the corrections and the three relaxations, and leaves out strain between images and the functional. An exchange adds and removes nothing, so the pair costs 0.76 eV under any conditions.

## The Ag-on-H antisite with the H-on-Ag antisite

The two sites are 2.52 Å apart in the perfect crystal. VASP printed this energy after each step of the relaxation, in eV, and then these last iterations.

```
   1 F= -.70421304E+03 E0= -.70421304E+03  d E =-.323345E-37
   1 F= -.74265197E+03 E0= -.74265197E+03  d E =-.742652E+03
   2 F= -.75898316E+03 E0= -.75898316E+03  d E =-.758983E+03
   3 F= -.76599237E+03 E0= -.76599237E+03  d E =-.765992E+03
   4 F= -.76966344E+03 E0= -.76966344E+03  d E =-.769663E+03
   5 F= -.77159168E+03 E0= -.77159168E+03  d E =-.771592E+03
   6 F= -.77363419E+03 E0= -.77363419E+03  d E =-.773634E+03
   7 F= -.77456649E+03 E0= -.77456649E+03  d E =-.774566E+03
   8 F= -.77506018E+03 E0= -.77506018E+03  d E =-.775060E+03
   9 F= -.77528010E+03 E0= -.77528010E+03  d E =-.775280E+03
  10 F= -.77535827E+03 E0= -.77535827E+03  d E =-.775358E+03
  11 F= -.77540014E+03 E0= -.77540014E+03  d E =-.775400E+03
  12 F= -.77541814E+03 E0= -.77541814E+03  d E =-.775418E+03
  13 F= -.77542897E+03 E0= -.77542897E+03  d E =-.775429E+03
  14 F= -.77543504E+03 E0= -.77543504E+03  d E =-.775435E+03
  15 F= -.77544288E+03 E0= -.77544288E+03  d E =-.775443E+03
  16 F= -.77544912E+03 E0= -.77544912E+03  d E =-.775449E+03
  17 F= -.77545768E+03 E0= -.77545768E+03  d E =-.775458E+03
  18 F= -.77547041E+03 E0= -.77547041E+03  d E =-.775470E+03
  19 F= -.77548862E+03 E0= -.77548862E+03  d E =-.775489E+03
  20 F= -.77551124E+03 E0= -.77551124E+03  d E =-.775511E+03
  21 F= -.77553945E+03 E0= -.77553945E+03  d E =-.775539E+03
  22 F= -.77557249E+03 E0= -.77557249E+03  d E =-.775572E+03
  23 F= -.77559784E+03 E0= -.77559784E+03  d E =-.775598E+03
  24 F= -.77559964E+03 E0= -.77559964E+03  d E =-.775600E+03
  25 F= -.77563204E+03 E0= -.77563204E+03  d E =-.775632E+03
  26 F= -.77564274E+03 E0= -.77564274E+03  d E =-.775643E+03
  27 F= -.77565688E+03 E0= -.77565688E+03  d E =-.775657E+03
  28 F= -.77566894E+03 E0= -.77566894E+03  d E =-.775669E+03
  29 F= -.77568499E+03 E0= -.77568499E+03  d E =-.775685E+03
  30 F= -.77570048E+03 E0= -.77570048E+03  d E =-.775700E+03
  31 F= -.77571776E+03 E0= -.77571776E+03  d E =-.775718E+03
  32 F= -.77573012E+03 E0= -.77573012E+03  d E =-.775730E+03
  33 F= -.77573811E+03 E0= -.77573811E+03  d E =-.775738E+03
  34 F= -.77574345E+03 E0= -.77574345E+03  d E =-.775743E+03
  35 F= -.77574865E+03 E0= -.77574865E+03  d E =-.775749E+03
  36 F= -.77575302E+03 E0= -.77575302E+03  d E =-.775753E+03
  37 F= -.77575812E+03 E0= -.77575812E+03  d E =-.775758E+03
  38 F= -.77576489E+03 E0= -.77576489E+03  d E =-.775765E+03
  39 F= -.77577577E+03 E0= -.77577577E+03  d E =-.775776E+03
  40 F= -.77578718E+03 E0= -.77578718E+03  d E =-.775787E+03
  41 F= -.77580796E+03 E0= -.77580796E+03  d E =-.775808E+03
  42 F= -.77583599E+03 E0= -.77583599E+03  d E =-.775836E+03
  43 F= -.77586412E+03 E0= -.77586412E+03  d E =-.775864E+03
  44 F= -.77587344E+03 E0= -.77587344E+03  d E =-.775873E+03
  45 F= -.77592845E+03 E0= -.77592845E+03  d E =-.775928E+03
  46 F= -.77601059E+03 E0= -.77601059E+03  d E =-.776011E+03
  47 F= -.77606793E+03 E0= -.77606793E+03  d E =-.776068E+03
  48 F= -.77607789E+03 E0= -.77607789E+03  d E =-.776078E+03
  49 F= -.77615839E+03 E0= -.77615839E+03  d E =-.776158E+03
  50 F= -.77618972E+03 E0= -.77618972E+03  d E =-.776190E+03
  51 F= -.77621815E+03 E0= -.77621815E+03  d E =-.776218E+03
  52 F= -.77623421E+03 E0= -.77623421E+03  d E =-.776234E+03
  53 F= -.77624186E+03 E0= -.77624186E+03  d E =-.776242E+03
  54 F= -.77624765E+03 E0= -.77624765E+03  d E =-.776248E+03
  55 F= -.77625031E+03 E0= -.77625031E+03  d E =-.776250E+03
  56 F= -.77625255E+03 E0= -.77625255E+03  d E =-.776253E+03
   1 F= -.77625373E+03 E0= -.77625373E+03  d E =-.327931E-25

       N       E                     dE             d eps       ncg     rms          rms(c)
...
DAV:   2    -0.776313284233E+03    0.13980E+00   -0.70152E-01   440   0.292E+00    0.147E+00
DAV:   3    -0.776256292233E+03    0.56992E-01   -0.14785E-01   452   0.120E+00    0.630E-01
DAV:   4    -0.776253797887E+03    0.24943E-02   -0.97812E-02   512   0.967E-01    0.338E-01
DAV:   5    -0.776254026818E+03   -0.22893E-03   -0.15331E-02   456   0.360E-01    0.248E-01
DAV:   6    -0.776253868491E+03    0.15833E-03   -0.61365E-03   456   0.240E-01    0.121E-01
DAV:   7    -0.776253733915E+03    0.13458E-03   -0.87189E-04   384   0.935E-02
   1 F= -.77625373E+03 E0= -.77625373E+03  d E =-.327931E-25

  free  energy   TOTEN  =      -776.25373392 eV
  energy  without entropy=     -776.25373392  energy(sigma->0) =     -776.25373392
```

With the other k-point the same atoms gave this.

```
   1 F= -.77605431E+03 E0= -.77605431E+03  d E =-.448403E-20
```

Among the native defects, the two relaxed states gave these values.

| State | E_defect − E_perfect (eV) | Far atoms' constant (V) | E_corr (eV) | E_f against the pure elements, at E_F = 0 (eV) |
|---|---|---|---|---|
| Ag-on-H antisite at 0 | −14.717 | 0.000 | 0.000 | 2.91 |
| H-on-Ag antisite at 0 | 17.321 | 0.000 | 0.000 | −0.30 |

The pair's cell lies −776.2537 − (−778.1713) = 1.918 eV from the perfect one, and its largest force ended at 0.126 eV/Å. The relaxation and the second sampling of k took 41 min of wall time on 16 CPU cores. Far apart the two are cheapest at charges 0 and 0, where they cost (−14.717) + (0.000) + (17.321) + (0.000) = 2.603 eV, counting each one's difference and its correction. Their binding energy is 2.603 − (1.918) = 0.69 ± 0.03 eV, where a positive value means that they attract. The error bar covers the k-points, the corrections and the three relaxations, and leaves out strain between images and the functional. An exchange adds and removes nothing, so the pair costs 1.92 eV under any conditions.

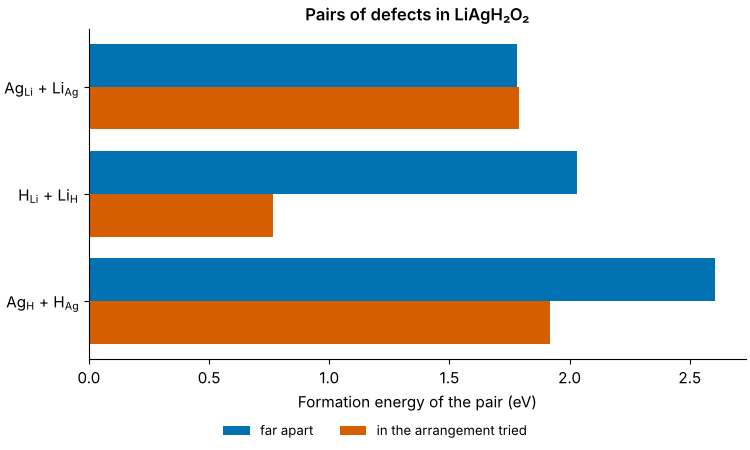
Each neutral pair's formation energy with its two defects far apart, and with the second on the nearest site of its kind to the first one's chosen site, which needn't be the closest pair in the crystal. The difference is their binding energy. A subscript is the site.

One arrangement of each pair was tried: the first defect on its chosen site, and the second on the nearest to that, which needn't be its own best. Another may bind more strongly.
